# The orderings of Ce3Sc5Al8O24 on framework F1

The nominal charges in Ce3Sc5Al8O24 are Ce +3, Sc +3, Al +3 and O -2. This lists ways in which its elements can be arranged on one framework, each relaxed, atoms and cell together. These energies come from a learned interatomic potential, not from DFT, and are for static structures at zero pressure.

Framework F1 was taken from state S1. In its cell of 40 atoms, Sc and Ce share sites, which gives 56 arrangements. With the shared sites taken as alike it has space group C2/c, and 4 symmetry operations map the cell on itself. Symmetry leaves 14 distinct ones, and all were relaxed.

The mean cell, in Å and degrees: a 6.735, b 7.984, c 9.298, α 102.0, β 98.0, γ 93.0
Its other atoms, in fractional coordinates:
Al 0.294 0.198 0.086
Al 0.115 0.041 0.747
Al 0.892 0.960 0.254
Al 0.711 0.802 0.917
Al 0.298 0.699 0.589
Al 0.114 0.538 0.245
Al 0.890 0.462 0.758
Al 0.710 0.301 0.415
O 0.204 0.833 0.738
O 0.095 0.139 0.933
O 0.123 0.509 0.870
O 0.489 0.322 0.038
O 0.646 0.999 0.882
O 0.289 0.174 0.689
O 0.719 0.824 0.312
O 0.358 0.001 0.120
O 0.516 0.678 0.965
O 0.880 0.490 0.135
O 0.913 0.864 0.067
O 0.800 0.167 0.264
O 0.206 0.333 0.236
O 0.103 0.635 0.434
O 0.122 0.009 0.370
O 0.491 0.822 0.540
O 0.642 0.496 0.378
O 0.286 0.671 0.184
O 0.717 0.329 0.817
O 0.364 0.504 0.625
O 0.516 0.178 0.464
O 0.884 0.995 0.633
O 0.905 0.367 0.570
O 0.800 0.668 0.766
The shared sites:
1 0.404 0.425 0.829
2 0.598 0.574 0.175
3 0.202 0.775 0.974
4 0.405 0.922 0.326
5 0.602 0.077 0.676
6 0.801 0.226 0.027
7 0.808 0.723 0.528
8 0.204 0.277 0.474

Each line gives the elements on the shared sites in that order, the space group before relaxing if it isn't P1, the number of arrangements that symmetry makes the same as this one, the relaxed volume in Å³/atom, and the energy in meV per atom above the lowest state of Ce3Sc5Al8O24 that the search found. 

Ce Sc Sc Sc Sc Ce Ce Sc, ×4, 12.04, +51.4
Ce Sc Sc Ce Sc Sc Ce Sc, ×4, 12.10, +82.9
Sc Sc Ce Ce Sc Sc Ce Sc, ×4, 12.00, +46.5
Sc Sc Ce Ce Sc Ce Sc Sc, ×4, 12.04, +52.2
Ce Ce Ce Sc Sc Sc Sc Sc, ×4, 12.10, +89.8
Ce Sc Ce Sc Ce Sc Sc Sc, ×4, 12.09, +88.8
Ce Ce Sc Ce Sc Sc Sc Sc, ×4, 12.08, +102.4
Sc Sc Sc Sc Sc Ce Ce Ce, ×4, 11.92, 0.0
Ce Sc Ce Sc Sc Sc Sc Ce, ×4, 12.05, +65.0
Ce Ce Sc Sc Sc Sc Ce Sc, ×4, 12.10, +89.9
Ce Sc Sc Sc Ce Ce Sc Sc, ×4, 12.06, +80.8
Ce Sc Ce Sc Sc Ce Sc Sc, ×4, 12.01, +46.1
Ce Sc Ce Sc Sc Sc Ce Sc, ×4, 12.17, +59.3
Ce Sc Ce Ce Sc Sc Sc Sc, ×4, 12.15, +97.0

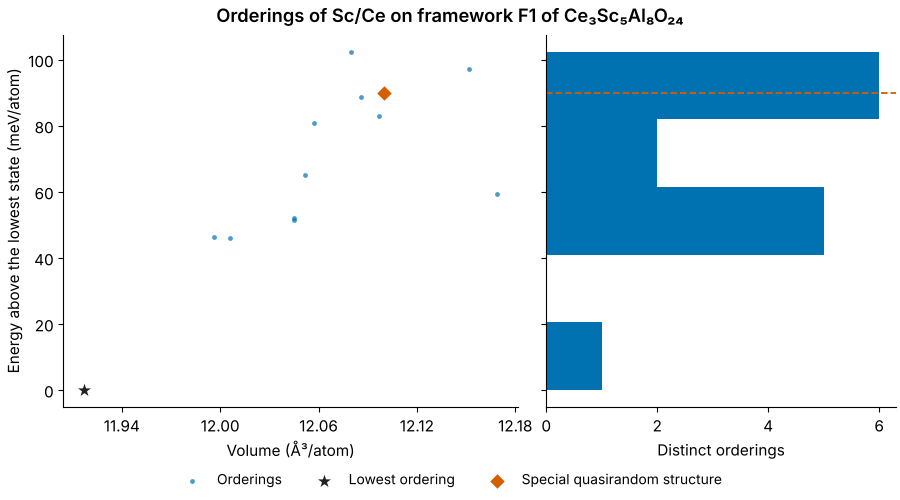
The 14 distinct orderings of Sc/Ce in the 40-atom cell of framework F1 lie from 0.0 to +102.4 meV/atom once relaxed. The special quasirandom structure lies at +89.8. The mean over all arrangements is +68.0.
